# The orderings of MnV3Pd2F21 on framework F1

The nominal charges in MnV3Pd2F21 are Mn +2, V +5, Pd +2 and F -1. This lists ways in which its elements can be arranged on one framework, each relaxed, atoms and cell together. These energies come from a learned interatomic potential, not from DFT, and are for static structures at zero pressure.

Framework F1 was taken from state S2. In its cell of 54 atoms, V, Mn and Pd share sites, which gives 13860 arrangements. With the shared sites taken as alike it has space group P-1, and 2 symmetry operations map the cell on itself. 1216 distinct ones were relaxed. A lattice cluster expansion proposed most of them, by importance sampling, but every energy is the potential's own. In 7 the atoms left the framework as they relaxed.

The mean cell, in Å and degrees: a 7.306, b 7.365, c 14.289, α 90.2, β 86.3, γ 87.0
Its other atoms, in fractional coordinates:
F 0.500 0.743 0.264
F 0.211 0.892 0.349
F 0.493 0.006 0.859
F 0.504 0.936 0.677
F 0.508 0.997 0.142
F 0.494 0.067 0.327
F 0.500 0.262 0.738
F 0.788 0.112 0.652
F 0.256 0.452 0.961
F 0.051 0.245 0.488
F 0.450 0.247 0.529
F 0.251 0.080 0.014
F 0.749 0.923 0.986
F 0.551 0.747 0.471
F 0.948 0.746 0.495
F 0.744 0.551 0.041
F 0.430 0.759 0.996
F 0.749 0.033 0.483
F 0.569 0.243 0.005
F 0.246 0.957 0.521
F 0.586 0.432 0.393
F 0.414 0.494 0.120
F 0.586 0.509 0.882
F 0.417 0.565 0.608
F 0.927 0.077 0.134
F 0.952 0.262 0.965
F 0.009 0.428 0.313
F 0.098 0.902 0.686
F 0.770 0.461 0.532
F 0.048 0.410 0.127
F 0.240 0.536 0.466
F 0.952 0.594 0.873
F 0.787 0.839 0.771
F 0.215 0.835 0.175
F 0.786 0.169 0.826
F 0.215 0.163 0.231
F 0.048 0.741 0.036
F 0.899 0.092 0.315
F 0.071 0.921 0.866
F 0.987 0.576 0.691
F 0.739 0.344 0.215
F 0.258 0.658 0.785
The shared sites:
1 0.037 0.744 0.773
2 0.962 0.256 0.227
3 0.639 0.068 0.751
4 0.361 0.936 0.250
5 0.500 0.501 0.001
6 0.501 0.498 0.500
7 0.500 0.001 0.000
8 0.000 0.502 0.001
9 0.001 0.994 0.494
10 0.000 0.002 0.999
11 0.499 0.996 0.501
12 0.002 0.496 0.493

Each line gives the elements on the shared sites in that order, the space group before relaxing if it isn't P1, the number of arrangements that symmetry makes the same as this one, the relaxed volume in Å³/atom, and the energy in meV per atom above the lowest state of MnV3Pd2F21 that the search found. These are the 100 lowest of the 1216, in no order.

V V Mn V V V V Mn Pd Pd Pd Pd, ×2, 14.34, +29.9
V V V V V Mn Pd Mn Pd V Pd Pd, P-1, ×1, 14.35, +29.7
V Mn V V V V Pd Pd Mn Pd V Pd, ×2, 14.39, +35.0
Mn V V V V V Pd Mn Pd Pd V Pd, ×2, 14.41, +30.5
V V Pd V V V Mn V Mn Pd Pd Pd, ×2, 14.20, +31.9
V V V Mn V V Mn V Pd Pd Pd Pd, ×2, 14.36, +31.2
V V V V V Mn V Pd Pd Mn Pd Pd, P-1, ×1, 14.39, +33.7
V V Pd V V V Mn Mn Pd Pd V Pd, ×2, 14.20, +30.8
V V V V V Mn Pd V Pd Pd Mn Pd, P-1, ×1, 14.24, +25.8
Pd V V V V V V Mn Mn Pd Pd Pd, ×2, 14.28, +32.6
Mn V V V V V Pd V Mn Pd Pd Pd, ×2, 14.12, +35.6
V V V V V Pd Pd V Mn Mn Pd Pd, P-1, ×1, 14.35, +37.1
V V Mn V V V Pd Pd Pd V Mn Pd, ×2, 14.26, +32.6
V V V V Pd V Pd Pd V Mn Mn Pd, P-1, ×1, 14.09, +30.3
V V V V V V Mn Mn Pd Pd Pd Pd, P-1, ×1, 14.43, +0.9
V V V V V Mn Mn Pd Pd Pd Pd V, P-1, ×1, 14.57, +30.8
V V V V V Mn Pd V Mn Pd Pd Pd, P-1, ×1, 14.29, +25.4
V Pd V V V V Mn Pd Mn V Pd Pd, ×2, 14.28, +35.2
V Mn V V V V V Mn Pd Pd Pd Pd, ×2, 14.44, +24.6
V V V V V Pd Pd V Mn Pd Mn Pd, P-1, ×1, 14.24, +36.7
V V V V Pd V Mn Pd Mn V Pd Pd, P-1, ×1, 14.24, +37.4
V V V V V V Pd Mn Pd Pd Pd Mn, P-1, ×1, 14.33, +23.5
V V V V Mn V Pd V Mn Pd Pd Pd, P-1, ×1, 14.23, +37.0
V V V V Pd V Mn V Mn Pd Pd Pd, P-1, ×1, 14.23, +37.3
V V V V V Mn V Mn Pd Pd Pd Pd, P-1, ×1, 14.34, +23.7
V V V V V V Mn Pd Pd Pd Mn Pd, P-1, ×1, 14.25, +21.0
V V V V V Mn Pd Pd Mn V Pd Pd, P-1, ×1, 14.12, +34.0
V V V V Mn V Pd V Pd Mn Pd Pd, P-1, ×1, 14.60, +28.0
V V V V V Pd Pd Pd Mn Mn V Pd, P-1, ×1, 14.06, +33.1
V V V V V V Pd Pd Pd Pd Mn Mn, P-1, ×1, 14.16, +26.4
Pd V V V V V V Pd Mn Mn Pd Pd, ×2, 14.39, +33.5
V Pd V V V V Pd V Pd Mn Pd Mn, ×2, 14.05, +33.7
V Mn V V V V Pd V Pd Mn Pd Pd, ×2, 14.44, +34.6
V V V V Mn V Pd Mn Pd Pd V Pd, P-1, ×1, 14.21, +26.1
V V V V V Mn Pd Pd Mn Pd V Pd, P-1, ×1, 14.14, +33.9
Pd V V V V V Pd V Mn Mn Pd Pd, ×2, 14.25, +30.8
Pd V V V V V Mn Mn V Pd Pd Pd, ×2, 14.16, +36.3
V V V V V V Mn Pd Pd Mn Pd Pd, P-1, ×1, 14.48, +10.8
V V V Pd V V Mn Pd Pd V Mn Pd, ×2, 14.23, +37.6
V V V V Pd V Mn Mn Pd V Pd Pd, P-1, ×1, 14.27, +29.0
V Mn V V V V V Pd Pd Mn Pd Pd, ×2, 14.56, +26.7
V V V V V Mn Mn Pd V Pd Pd Pd, P-1, ×1, 14.19, +37.4
Mn V V V V V Pd Pd Mn V Pd Pd, ×2, 14.21, +24.9
V V V V V V Pd Pd Mn Pd Pd Mn, P-1, ×1, 14.42, +30.3
V V V V Mn V Pd Mn Pd V Pd Pd, P-1, ×1, 14.34, +28.2
V V Mn V V V Pd V Pd Mn Pd Pd, ×2, 14.54, +36.8
V V V V V V Mn Pd Mn Pd Pd Pd, P-1, ×1, 14.37, +14.0
V V V V Mn V V Pd Mn Pd Pd Pd, P-1, ×1, 14.28, +34.8
V Mn V V V V V Pd Mn Pd Pd Pd, ×2, 14.40, +36.7
V V V V V V Pd Pd Pd Mn Pd Mn, P-1, ×1, 14.35, +32.7
Mn V V V V V Mn V Pd Pd Pd Pd, ×2, 14.43, +22.8
V V V V Mn V Pd Pd V Mn Pd Pd, P-1, ×1, 14.16, +24.8
V V V V V Pd Mn Mn Pd Pd V Pd, P-1, ×1, 14.11, +36.7
V V V Mn V V Pd Mn Pd Pd V Pd, ×2, 14.07, +36.0
V V V V Pd V Pd Pd Mn Mn V Pd, P-1, ×1, 14.21, +34.9
V V Pd V V V Mn Mn V Pd Pd Pd, ×2, 14.30, +32.8
V V V V V V Pd Mn Pd Pd Mn Pd, P-1, ×1, 14.27, +5.2
V V V Pd V V Pd V Mn Pd Mn Pd, ×2, 14.30, +36.0
V Pd V V V V Mn Mn Pd Pd Pd V, ×2, 14.28, +36.7
V V V Mn V V Pd V Mn Pd Pd Pd, ×2, 14.34, +33.6
V Pd V V V V Pd Pd Mn Mn V Pd, ×2, 14.46, +32.1
V V V V Mn V Mn Pd Pd Pd V Pd, P-1, ×1, 14.29, +38.1
V V V Mn V V Pd V Pd Pd Mn Pd, ×2, 14.18, +32.9
V V V Pd V V Pd V Mn Mn Pd Pd, ×2, 14.32, +37.2
V V V V V V Pd Mn Pd Mn Pd Pd, P-1, ×1, 14.47, +12.2
V V V V V Mn Pd Mn V Pd Pd Pd, P-1, ×1, 14.25, +22.4
V V V V V V Pd Mn Mn Pd Pd Pd, P-1, ×1, 14.33, +3.0
V V V V V Pd Mn Mn Pd V Pd Pd, P-1, ×1, 14.12, +36.3
V V Pd V V V Pd Mn Mn V Pd Pd, ×2, 14.04, +33.3
V V V V V Mn Mn V Pd Pd Pd Pd, P-1, ×1, 14.37, +23.3
V V Mn V V V Mn Pd Pd Pd V Pd, ×2, 14.17, +34.8
V Mn V V V V Pd Pd Pd V Pd Mn, ×2, 14.46, +33.2
V V V V V Mn Pd Pd V Pd Mn Pd, P-1, ×1, 14.16, +30.2
V V V V V Mn Mn Pd Pd V Pd Pd, P-1, ×1, 14.29, +24.0
V V V V Mn V Pd Mn V Pd Pd Pd, P-1, ×1, 14.21, +24.9
Pd V V V V V Mn Mn Pd V Pd Pd, ×2, 14.26, +33.0
V Pd V V V V Pd Mn Pd Mn V Pd, ×2, 14.24, +31.3
Pd V V V V V Pd Mn V Pd Mn Pd, ×2, 14.10, +34.1
V V V V V V Pd Pd Pd Mn Mn Pd, P-1, ×1, 14.31, +4.3
Mn V V V V V Pd Pd V Mn Pd Pd, ×2, 14.19, +29.0
V V V V Mn V Mn V Pd Pd Pd Pd, P-1, ×1, 14.51, +17.3
V Pd V V V V Pd Mn Mn Pd V Pd, ×2, 14.41, +32.0
Pd V V V V V Mn V Pd Pd Mn Pd, ×2, 14.09, +36.1
V V V V V V Pd Pd Mn Pd Mn Pd, P-1, ×1, 14.32, +14.7
V V V Mn V V Pd Pd Mn V Pd Pd, ×2, 14.19, +28.0
V Pd V V V V Pd Mn Mn V Pd Pd, ×2, 14.20, +31.1
V V V V V Mn Pd Pd V Mn Pd Pd, P-1, ×1, 14.14, +19.2
V V V V V Mn Pd Mn Pd Pd Pd V, P-1, ×1, 14.57, +31.4
V V V Pd V V Pd Pd Mn Mn V Pd, ×2, 14.39, +35.1
V V V V V Mn Pd Pd Pd Pd V Mn, P-1, ×1, 14.22, +37.5
V Pd V V V V Pd V Pd Mn Mn Pd, ×2, 14.29, +33.7
V V V Pd V V Pd Pd Mn V Mn Pd, ×2, 14.37, +32.4
V V V V V Mn Mn Pd Pd Pd V Pd, P-1, ×1, 14.35, +35.8
Pd V V V V V Mn V Pd Mn Pd Pd, ×2, 14.45, +31.4
V V V V V V Pd Pd Mn Mn Pd Pd, P-1, ×1, 14.26, -0.2
Mn V V V V V Mn Pd Pd V Pd Pd, ×2, 14.50, +24.6
V V V V V V Mn Pd Pd Pd Pd Mn, P-1, ×1, 14.30, +22.4
V V V V Pd V V Pd Mn Mn Pd Pd, P-1, ×1, 14.15, +37.6
V Pd V V V V Pd V Mn Pd Mn Pd, ×2, 14.32, +32.8
V V V Mn V Mn Pd Pd V V Pd Pd, ×2, 13.94, +38.1

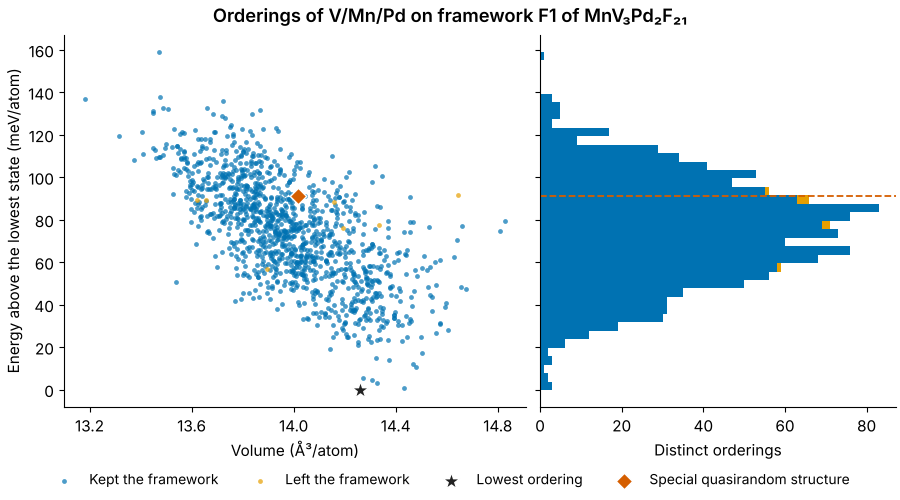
A sample of 1,216 orderings of V/Mn/Pd in the 54-atom cell of framework F1, weighted towards low energies, lies from -0.2 to +159.1 meV/atom once relaxed. The special quasirandom structure lies at +91.1. In 7 the atoms left the framework.
